# The orderings of Li18ScAlCrGa2FeP12 on framework F1

The nominal charges in Li18ScAlCrGa2FeP12 are Li +1, Sc +3, Al +3, Cr +3, Ga +3, Fe +3 and P -3. This lists ways in which its elements can be arranged on one framework, each relaxed, atoms and cell together. These energies come from a learned interatomic potential, not from DFT, and are for static structures at zero pressure.

Framework F1 was taken from state S1. In its cell of 36 atoms, Li, Al, Sc, Cr, Fe and Ga share sites, which gives 48454560 arrangements. With the shared sites taken as alike it has space group Fm-3m, and 96 symmetry operations map the cell on itself. 2304 distinct ones were relaxed. A lattice cluster expansion proposed most of them, by importance sampling, but every energy is the potential's own.

The mean cell, in Å and degrees: a 5.835, b 10.897, c 10.902, α 106.5, β 105.6, γ 105.5
Its other atoms, in fractional coordinates:
P 0.376 0.597 0.656
P 0.877 0.428 0.822
P 0.121 0.511 0.239
P 0.626 0.680 0.074
P 0.370 0.925 0.321
P 0.876 0.761 0.486
P 0.118 0.845 0.906
P 0.627 0.014 0.740
P 0.373 0.261 0.989
P 0.876 0.094 0.154
P 0.127 0.177 0.573
P 0.632 0.344 0.402
The shared sites:
1 0.501 0.888 0.114
2 0.003 0.553 0.450
3 0.502 0.386 0.613
4 0.007 0.388 0.614
5 0.748 0.304 0.197
6 0.249 0.637 0.862
7 0.747 0.470 0.028
8 0.248 0.469 0.030
9 0.498 0.220 0.782
10 0.000 0.887 0.113
11 0.501 0.720 0.283
12 0.998 0.718 0.280
13 0.747 0.636 0.860
14 0.251 0.970 0.531
15 0.746 0.802 0.695
16 0.251 0.803 0.698
17 0.503 0.553 0.449
18 0.997 0.221 0.777
19 0.498 0.052 0.947
20 0.998 0.054 0.946
21 0.755 0.970 0.533
22 0.249 0.301 0.198
23 0.754 0.137 0.366
24 0.252 0.138 0.364

Each line gives the elements on the shared sites in that order, the space group before relaxing if it isn't P1, the number of arrangements that symmetry makes the same as this one, the relaxed volume in Å³/atom, and the energy in meV per atom above the lowest state of Li18ScAlCrGa2FeP12 that the search found. These are the 100 lowest of the 2304, in no order.

Fe Al Li Ga Li Li Sc Li Ga Cr Li Li Li Li Li Li Li Li Li Li Li Li Li Li, ×96, 16.20, +13.0
Li Li Fe Cr Li Li Li Li Li Al Ga Li Li Li Li Li Ga Li Sc Li Li Li Li Li, C2, ×48, 16.30, +11.9
Ga Ga Li Li Li Li Li Li Fe Li Li Li Li Li Li Li Sc Cr Al Li Li Li Li Li, C2, ×48, 16.38, +14.1
Li Li Li Li Ga Sc Li Ga Li Li Li Li Li Cr Li Fe Li Li Li Li Li Li Li Al, C2, ×48, 16.31, +14.4
Li Sc Li Ga Li Li Li Li Li Li Li Ga Li Li Li Li Li Al Fe Cr Li Li Li Li, C2, ×48, 16.38, +12.5
Sc Li Ga Li Li Li Li Li Cr Li Ga Li Li Li Li Li Al Fe Li Li Li Li Li Li, C2, ×48, 16.39, +12.4
Li Li Li Li Li Fe Li Ga Li Li Li Li Cr Al Li Li Li Li Li Li Sc Ga Li Li, C2, ×48, 16.39, +14.3
Fe Li Li Ga Li Li Li Li Ga Cr Li Li Li Li Li Li Sc Li Al Li Li Li Li Li, C2, ×48, 16.30, +12.7
Li Li Li Li Cr Al Li Li Li Li Li Li Li Ga Ga Li Li Li Li Li Li Fe Li Sc, C2, ×48, 16.20, +13.5
Li Li Sc Ga Li Li Li Li Li Li Fe Cr Li Li Li Li Li Li Al Ga Li Li Li Li, C2, ×48, 16.33, +0.1
Li Li Li Li Ga Li Fe Cr Li Li Li Li Li Ga Al Li Li Li Li Li Li Li Li Sc, C2, ×48, 16.26, +10.3
Li Ga Fe Cr Li Li Li Li Li Sc Li Al Li Li Li Li Li Li Li Ga Li Li Li Li, C2, ×48, 16.39, +12.4
Li Ga Al Li Li Li Li Li Li Li Fe Cr Li Li Li Li Li Ga Li Sc Li Li Li Li, C2, ×48, 16.21, +13.6
Al Ga Fe Cr Li Li Li Li Li Li Li Sc Li Li Li Li Li Li Ga Li Li Li Li Li, C2, ×48, 16.32, +13.5
Li Li Li Li Fe Ga Li Li Li Li Li Li Ga Sc Li Li Li Li Li Li Al Cr Li Li, C2, ×48, 16.37, +5.0
Li Al Li Sc Li Li Li Li Li Cr Li Fe Li Li Li Li Li Ga Li Ga Li Li Li Li, C2, ×48, 16.48, +14.4
Li Li Li Li Ga Al Li Sc Li Li Li Li Li Li Ga Li Li Li Li Li Li Li Fe Cr, C2, ×48, 16.27, +12.0
Li Li Ga Li Li Li Li Li Ga Li Al Li Li Li Li Li Sc Li Fe Cr Li Li Li Li, C2, ×48, 16.39, +12.9
Li Ga Fe Cr Li Li Li Li Li Li Sc Li Li Li Li Li Li Li Ga Al Li Li Li Li, C2, ×48, 16.38, +13.8
Li Li Li Ga Li Li Li Li Li Li Fe Cr Li Li Li Li Ga Sc Al Li Li Li Li Li, C2, ×48, 16.25, +11.9
Li Li Li Li Li Li Fe Cr Li Li Li Li Li Li Sc Ga Li Li Li Li Ga Li Al Li, C2, ×48, 16.36, +13.7
Fe Li Li Li Li Li Li Li Sc Cr Li Al Li Li Li Li Ga Ga Li Li Li Li Li Li, C2, ×48, 16.32, +14.3
Li Li Li Li Li Li Cr Fe Li Li Li Li Li Li Ga Sc Li Li Li Li Li Li Al Ga, C2, ×48, 16.33, +0.1
Cr Li Li Li Li Li Li Li Al Fe Ga Li Li Li Li Li Ga Sc Li Li Li Li Li Li, C2, ×48, 16.40, +13.8
Li Li Li Ga Li Li Li Li Li Li Cr Fe Li Li Li Li Ga Sc Al Li Li Li Li Li, C2, ×48, 16.27, +12.1
Sc Li Li Li Li Li Li Li Fe Li Ga Li Li Li Li Li Al Cr Ga Li Li Li Li Li, C2, ×48, 16.35, +11.5
Li Li Li Sc Li Li Cr Fe Li Li Li Li Li Li Li Al Li Li Li Li Ga Li Ga Li, ×96, 16.22, +12.7
Li Li Li Li Li Ga Li Fe Li Li Li Li Li Sc Li Ga Li Li Li Li Li Cr Li Al, C2, ×48, 16.47, +14.0
Li Li Al Li Li Li Li Li Sc Ga Fe Cr Li Li Li Li Li Li Ga Li Li Li Li Li, C2, ×48, 16.29, +13.4
Li Li Li Li Fe Li Li Li Li Li Li Li Sc Al Li Ga Li Li Li Li Li Cr Ga Li, C2, ×48, 16.28, +11.1
Ga Al Li Sc Li Li Li Li Li Li Li Ga Li Li Li Li Li Li Fe Cr Li Li Li Li, C2, ×48, 16.30, +13.4
Li Li Li Li Li Ga Li Sc Li Li Li Li Li Li Cr Fe Li Li Li Li Li Li Ga Al, C2, ×48, 16.39, +13.5
Li Li Li Li Al Fe Li Li Li Li Li Li Cr Ga Ga Li Li Li Li Li Li Li Sc Li, C2, ×48, 16.25, +14.4
Al Fe Li Li Li Li Li Li Sc Li Ga Li Li Li Li Li Cr Ga Li Li Li Li Li Li, C2, ×48, 16.37, +11.5
Li Li Li Li Cr Ga Li Al Li Li Li Li Li Li Ga Li Li Li Li Li Sc Fe Li Li, C2, ×48, 16.33, +11.7
Li Li Li Li Fe Li Li Li Li Li Li Li Sc Al Li Ga Li Li Li Li Li Cr Li Ga, C2, ×48, 16.37, +13.6
Ga Sc Li Li Li Li Li Li Cr Li Li Li Li Li Li Li Ga Fe Al Li Li Li Li Li, C2, ×48, 16.38, +12.4
Ga Li Ga Sc Li Li Li Li Li Li Li Al Li Li Li Li Li Li Fe Cr Li Li Li Li, C2, ×48, 16.29, +12.8
Fe Al Li Li Li Li Li Li Ga Cr Li Li Li Li Li Li Ga Sc Li Li Li Li Li Li, C2, ×48, 16.34, 0.0
Li Li Li Li Li Sc Ga Li Li Li Li Li Li Fe Li Li Li Li Li Li Cr Al Li Ga, C2, ×48, 16.29, +12.3
Li Li Li Li Li Ga Li Al Li Li Sc Li Li Li Ga Li Li Li Li Li Li Li Fe Cr, ×96, 16.23, +13.2
Ga Li Fe Cr Li Li Li Li Li Li Sc Li Li Li Li Li Li Al Li Ga Li Li Li Li, C2, ×48, 16.34, +12.1
Ga Sc Ga Li Li Li Li Li Li Li Li Al Li Li Li Li Li Li Fe Cr Li Li Li Li, C2, ×48, 16.26, +14.4
Ga Cr Li Li Li Li Li Li Al Sc Li Li Li Li Li Li Fe Ga Li Li Li Li Li Li, C2, ×48, 16.33, 0.0
Li Li Li Li Li Ga Cr Fe Li Li Li Li Li Li Al Li Li Li Li Li Ga Li Sc Li, C2, ×48, 16.29, +13.5
Ga Cr Li Li Li Li Li Li Sc Li Li Ga Li Li Li Li Fe Li Al Li Li Li Li Li, C2, ×48, 16.33, +12.4
Li Al Ga Li Li Li Li Li Li Li Li Ga Li Sc Li Li Li Li Fe Cr Li Li Li Li, ×96, 16.22, +13.4
Al Ga Li Li Li Li Li Li Fe Li Li Li Li Li Li Li Sc Cr Li Ga Li Li Li Li, C2, ×48, 16.31, +11.4
Li Li Li Li Cr Ga Li Li Li Li Li Li Sc Ga Li Li Li Li Li Li Li Fe Li Al, C2, ×48, 16.37, +13.0
Li Li Li Li Li Li Li Ga Li Li Li Li Sc Ga Al Li Li Li Li Li Li Li Fe Cr, C2, ×48, 16.28, +14.5
Sc Fe Ga Li Li Li Li Li Al Li Li Li Li Li Li Li Cr Li Li Ga Li Li Li Li, C2, ×48, 16.30, +14.3
Li Li Li Li Ga Li Fe Cr Li Li Li Li Li Sc Li Ga Li Li Li Li Li Li Al Li, C2, ×48, 16.33, +13.7
Li Li Li Li Sc Li Al Li Li Li Li Li Ga Fe Li Li Li Li Li Li Cr Li Ga Li, C2, ×48, 16.36, +11.9
Li Li Li Li Li Li Cr Fe Li Li Li Li Ga Ga Sc Li Li Li Li Li Li Li Al Li, C2, ×48, 16.26, +13.9
Li Fe Li Ga Li Li Li Li Li Ga Li Li Li Li Li Li Cr Sc Al Li Li Li Li Li, C2, ×48, 16.25, +12.3
Li Ga Li Al Li Li Li Li Li Fe Li Cr Li Li Li Li Li Sc Li Ga Li Li Li Li, C2, ×48, 16.48, +14.3
Ga Li Ga Li Li Li Li Li Fe Li Sc Li Li Li Li Li Al Cr Li Li Li Li Li Li, C2, ×48, 16.38, +12.8
Fe Sc Li Al Li Li Li Li Li Cr Li Li Li Li Li Li Li Ga Li Ga Li Li Li Li, C2, ×48, 16.42, +14.1
Li Li Li Li Li Ga Ga Li Li Li Li Li Li Li Sc Li Li Li Li Li Al Li Fe Cr, C2, ×48, 16.26, +13.9
Ga Li Cr Fe Li Li Li Li Li Li Li Al Li Li Li Li Li Li Sc Ga Li Li Li Li, C2, ×48, 16.27, +12.8
Sc Fe Li Li Li Li Li Li Al Ga Li Li Li Li Li Li Cr Li Ga Li Li Li Li Li, C2, ×48, 16.35, +12.8
Li Li Li Li Cr Li Ga Li Li Li Li Li Sc Al Ga Li Li Li Li Li Li Fe Li Li, C2, ×48, 16.28, +12.0
Al Li Li Ga Li Li Li Li Ga Li Cr Fe Li Li Li Li Li Li Sc Li Li Li Li Li, C2, ×48, 16.30, +14.3
Al Ga Ga Li Li Li Li Li Cr Li Li Sc Li Li Li Li Li Li Fe Li Li Li Li Li, C2, ×48, 16.37, +14.0
Li Li Li Li Li Cr Li Ga Li Li Li Li Fe Li Li Li Li Li Li Li Sc Al Ga Li, C2, ×48, 16.34, +11.6
Li Li Li Li Li Ga Fe Cr Li Li Li Li Li Li Li Sc Li Li Li Li Al Li Li Ga, C2, ×48, 16.26, +14.4
Al Fe Li Li Li Li Li Li Ga Sc Li Li Li Li Li Li Cr Ga Li Li Li Li Li Li, C2, ×48, 16.37, +5.1
Ga Ga Fe Cr Li Li Li Li Li Li Sc Li Li Li Li Li Li Li Li Al Li Li Li Li, C2, ×48, 16.28, +11.2
Li Li Li Li Li Li Cr Fe Li Li Li Li Li Ga Li Sc Li Li Li Li Li Ga Li Al, C2, ×48, 16.39, +13.2
Li Li Li Li Fe Li Ga Li Li Li Li Li Sc Li Li Ga Li Li Li Li Al Cr Li Li, C2, ×48, 16.25, +11.9
Fe Al Li Ga Li Li Li Li Li Cr Li Li Li Li Li Li Ga Sc Li Li Li Li Li Li, C2, ×48, 16.39, +14.4
Li Cr Li Fe Li Li Li Li Li Sc Li Ga Li Li Li Li Li Al Li Ga Li Li Li Li, C2, ×48, 16.45, +12.0
Li Li Li Li Al Li Cr Li Li Li Li Li Fe Li Ga Li Li Li Li Li Sc Li Ga Li, C2, ×48, 16.45, +12.4
Fe Ga Li Sc Li Li Li Li Li Cr Li Ga Li Li Li Li Li Al Li Li Li Li Li Li, C2, ×48, 16.39, +12.6
Li Li Li Ga Li Sc Li Li Al Li Cr Fe Li Li Li Li Li Li Ga Li Li Li Li Li, ×96, 16.20, +13.9
Fe Sc Li Ga Li Li Li Li Li Cr Li Ga Li Li Li Li Li Al Li Li Li Li Li Li, C2, ×48, 16.35, +10.6
Li Sc Li Ga Li Li Li Li Li Li Li Ga Li Li Li Li Li Al Cr Fe Li Li Li Li, C2, ×48, 16.38, +12.9
Sc Ga Fe Cr Li Li Li Li Li Li Al Li Li Li Li Li Li Li Ga Li Li Li Li Li, C2, ×48, 16.29, +14.2
Sc Li Li Li Al Ga Li Ga Li Li Li Li Li Fe Li Li Li Li Li Li Cr Li Li Li, ×96, 16.23, +14.1
Ga Li Li Sc Li Li Li Li Li Li Cr Fe Li Li Li Li Li Ga Li Al Li Li Li Li, C2, ×48, 16.32, +12.3
Li Li Li Li Al Ga Li Li Li Li Li Li Sc Cr Li Li Li Li Li Li Fe Li Ga Li, C2, ×48, 16.37, +12.2
Li Li Li Li Ga Sc Ga Li Li Li Li Li Li Cr Li Li Li Li Li Li Fe Li Li Al, C2, ×48, 16.31, +13.4
Li Li Li Li Ga Li Al Li Li Li Li Li Sc Cr Ga Li Li Li Li Li Fe Li Li Li, C2, ×48, 16.36, +13.0
Li Li Li Li Cr Al Li Ga Li Li Li Li Li Li Ga Li Li Li Li Li Sc Fe Li Li, C2, ×48, 16.32, +10.9
Li Ga Li Ga Li Li Li Li Fe Sc Al Li Li Li Li Li Li Cr Li Li Li Li Li Li, C2, ×48, 16.31, +14.2
Fe Ga Li Ga Li Li Li Li Li Cr Li Li Li Li Li Li Li Sc Li Al Li Li Li Li, C2, ×48, 16.37, +13.7
Li Li Li Li Li Li Li Al Li Li Li Li Ga Fe Li Li Li Li Li Li Cr Sc Ga Li, C2, ×48, 16.29, +13.0
Li Cr Li Al Li Li Li Li Sc Ga Li Fe Li Li Li Li Li Li Ga Li Li Li Li Li, C2, ×48, 16.36, +14.5
Li Li Li Sc Li Li Li Li Ga Al Cr Fe Li Li Li Li Li Li Ga Li Li Li Li Li, C2, ×48, 16.29, +13.2
Li Li Li Li Ga Li Fe Cr Li Li Li Li Li Al Li Ga Li Li Li Li Li Li Sc Li, C2, ×48, 16.31, +13.7
Al Ga Li Li Li Li Li Li Cr Li Li Sc Li Li Li Li Li Fe Ga Li Li Li Li Li, C2, ×48, 16.34, +13.5
Li Li Li Li Li Li Sc Li Li Li Li Li Li Li Cr Fe Li Li Li Li Ga Ga Li Al, C2, ×48, 16.30, +11.3
Fe Al Li Li Li Li Li Li Li Cr Li Li Li Li Li Li Ga Sc Li Ga Li Li Li Li, C2, ×48, 16.39, +12.8
Li Al Li Ga Li Li Li Li Ga Li Sc Li Li Li Li Li Li Li Cr Fe Li Li Li Li, C2, ×48, 16.30, +10.4
Li Li Li Li Sc Ga Ga Li Li Li Li Li Li Li Li Al Li Li Li Li Li Li Fe Cr, C2, ×48, 16.29, +14.4
Li Li Ga Li Li Li Li Li Li Li Sc Al Li Li Li Li Li Ga Fe Cr Li Li Li Li, C2, ×48, 16.33, +13.7
Li Li Li Li Li Li Fe Cr Li Li Li Li Al Ga Li Sc Li Li Li Li Li Li Ga Li, C2, ×48, 16.26, +11.6
Cr Al Ga Li Li Li Li Li Ga Fe Li Li Li Li Li Li Li Sc Li Li Li Li Li Li, C2, ×48, 16.31, +13.8
Li Li Li Al Li Li Li Li Li Li Sc Ga Li Li Li Li Li Ga Fe Cr Li Li Li Li, C2, ×48, 16.37, +10.7
Ga Al Li Ga Li Li Li Li Li Li Li Sc Li Li Li Li Li Li Cr Fe Li Li Li Li, C2, ×48, 16.34, +14.4

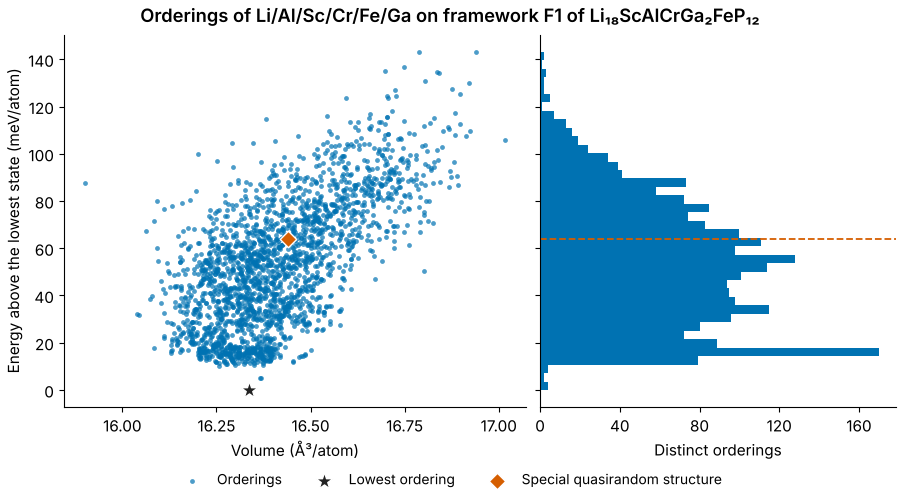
A sample of 2,304 orderings of Li/Al/Sc/Cr/Fe/Ga in the 36-atom cell of framework F1, weighted towards low energies, lies from 0.0 to +143.3 meV/atom once relaxed. The special quasirandom structure lies at +63.7.
